# The search for the structures of LuGa2W3

LuGa2W3 is treated as an alloy, with no charges. A search relaxed 32084 starts, in cells of up to 60 atoms, and found 3148 distinct states, numbered from the lowest. These energies come from a learned interatomic potential, not from DFT, and are for static structures at zero pressure. They are in meV per atom above the lowest state. A structure is given by its space group, its conventional cell in Å and degrees, and one atom of each site, with its Wyckoff position and fractional coordinates. Wave vectors and meshes refer to the primitive cell that was calculated, which isn't always the one printed. An atom's neighbours are those within 1.2 times the distance of its nearest, with each distance scaled by the two atoms' covalent radii, and any within the sum of those radii.

## The course of the search

Of the states, 3 lie within 5 meV/atom of the lowest, 6 within 10, 7 within 25, 44 within 50 and 711 within 100. After the first search, 3 more lineages each began from starts of their own, and then all were merged. Before the merger the first search ended at +50.1 meV/atom, and the others at 0.0, 0.0 and 0.0. No start reached the lowest state directly: it came from changing or reordering another. Within 50 meV/atom of it, starts reached 44 states, 4 of them only once and 2 twice. By the Chao1 estimate about 2 more in that range were missed.

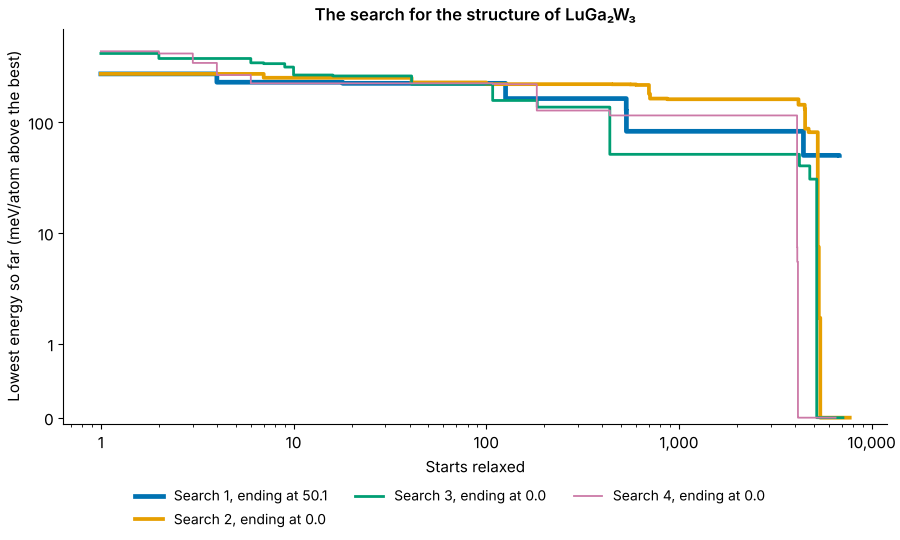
The lowest energy against the number of starts in 4 independent searches, which ended at 50.1, 0.0, 0.0 and 0.0 meV/atom above the lowest state. They were then merged, and 3,960 more starts, not shown, found nothing lower. The energy axis is linear up to 1 meV/atom and logarithmic above.

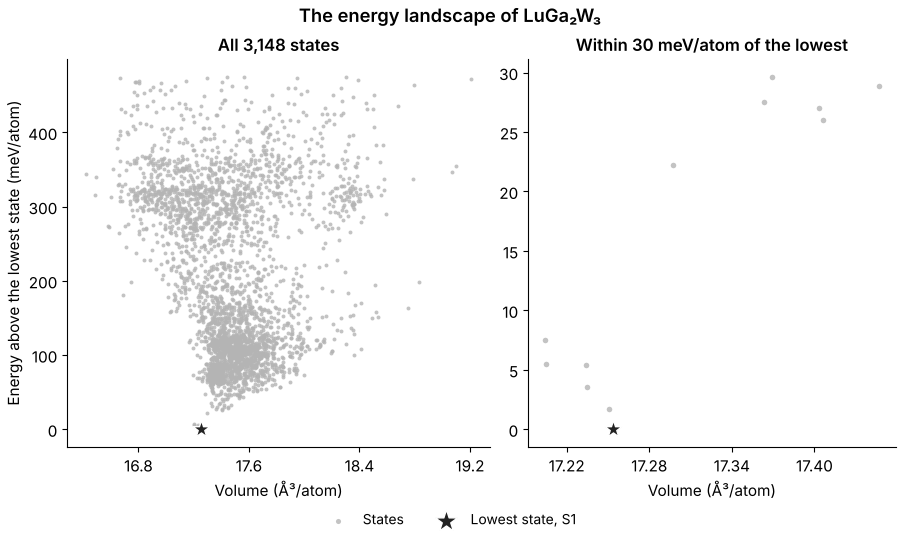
The energy and volume of the 3,148 states that the search relaxed fully, of which 12 lie within 30 meV/atom of the lowest. The lowest, S1, has space group P21/m and 17.25 Å³/atom. Only the lower starts were followed to the end, so high states are under-counted.

## The low-lying structures

S1, with 24 atoms in the cell that was calculated:
P21/m; a 6.571, b 4.418, c 14.358, α 90.0, β 96.6, γ 90.0
Lu 2e 0.213 0.250 0.852
Lu 2e 0.287 0.750 0.148
Ga 2e 0.444 0.750 0.787
Ga 2e 0.469 0.250 0.038
Ga 2e 0.950 0.750 0.787
Ga 2e 0.050 0.250 0.038
W 2e 0.375 0.750 0.498
W 2e 0.662 0.750 0.649
W 2e 0.415 0.250 0.661
W 2e 0.874 0.750 0.498
W 2e 0.162 0.750 0.649
W 2e 0.915 0.250 0.661
Lu has 12 or 14 neighbours at 2.90–3.65 Å (uncounted ones from 3.27); Ga has 9 or 10 neighbours at 2.51–3.31 Å (uncounted ones from 3.25); W has 10 to 14 neighbours at 2.55–3.29 Å (uncounted ones from 3.28).
Volume 17.25 Å³/atom. Energy 0.0 meV/atom.

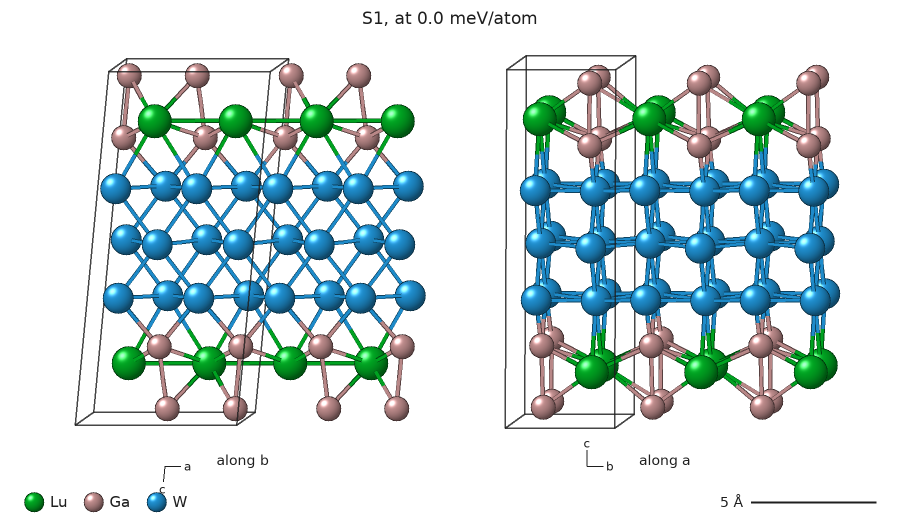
S1, at 0.0 meV/atom, seen along b (left) and along a (right), with its conventional cell outlined.

S2, with 24 atoms in the cell that was calculated:
Cmcm; a 4.410, b 28.545, c 6.579, α 90.0, β 90.0, γ 90.0
Lu 4c 0.000 0.824 0.250
Lu 4c 0.500 0.676 0.250
Ga 8f 0.500 0.856 0.497
Ga 8f 0.500 0.769 0.541
W 4b 0.500 0.000 0.500
W 8f 0.000 0.920 0.500
W 4c 0.000 0.000 0.250
W 4c 0.500 0.925 0.250
W 4c 0.000 0.575 0.250
Lu has 12 or 14 neighbours at 2.89–3.64 Å (uncounted ones from 3.28); Ga has 9 or 10 neighbours at 2.51–3.31 Å (uncounted ones from 3.25); W has 10 to 14 neighbours at 2.55–3.29 Å (uncounted ones from 3.29).
Volume 17.25 Å³/atom. Energy +1.7 meV/atom.

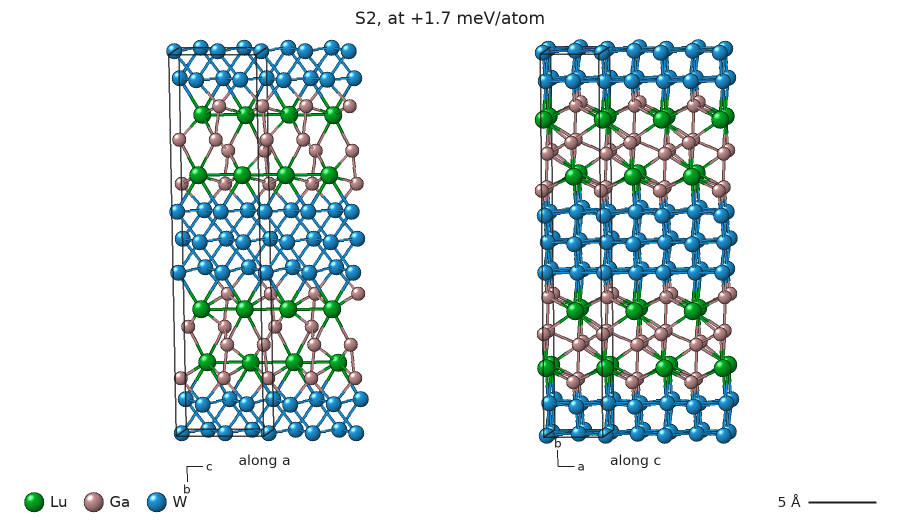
S2, at +1.7 meV/atom, seen along a (left) and along c (right), with its conventional cell outlined.

S3, with 48 atoms in the cell that was calculated:
P-1; a 6.562, b 9.428, c 14.357, α 87.7, β 83.4, γ 69.6
Lu 2i 0.275 0.375 0.148
Lu 2i 0.476 0.121 0.856
Lu 2i 0.027 0.873 0.147
Lu 2i 0.223 0.626 0.854
Ga 2i 0.633 0.125 0.214
Ga 2i 0.299 0.873 0.961
Ga 2i 0.116 0.374 0.787
Ga 2i 0.384 0.625 0.213
Ga 2i 0.890 0.624 0.039
Ga 2i 0.466 0.624 0.039
Ga 2i 0.135 0.125 0.214
Ga 2i 0.848 0.873 0.961
W 2i 0.188 0.375 0.498
W 2i 0.478 0.375 0.339
W 2i 0.273 0.125 0.661
W 2i 0.562 0.125 0.502
W 2i 0.350 0.125 0.351
W 2i 0.400 0.375 0.649
W 2i 0.938 0.875 0.498
W 2i 0.228 0.875 0.339
W 2i 0.023 0.625 0.661
W 2i 0.312 0.625 0.502
W 2i 0.100 0.625 0.351
W 2i 0.150 0.875 0.649
Lu has 14 or 16 neighbours at 2.89–3.67 Å (uncounted ones from 3.29); Ga has 9 or 10 neighbours at 2.49–3.29 Å (uncounted ones from 2.96); W has 10 to 14 neighbours at 2.56–3.29 Å (uncounted ones from 3.28).
Volume 17.23 Å³/atom. Energy +3.5 meV/atom.

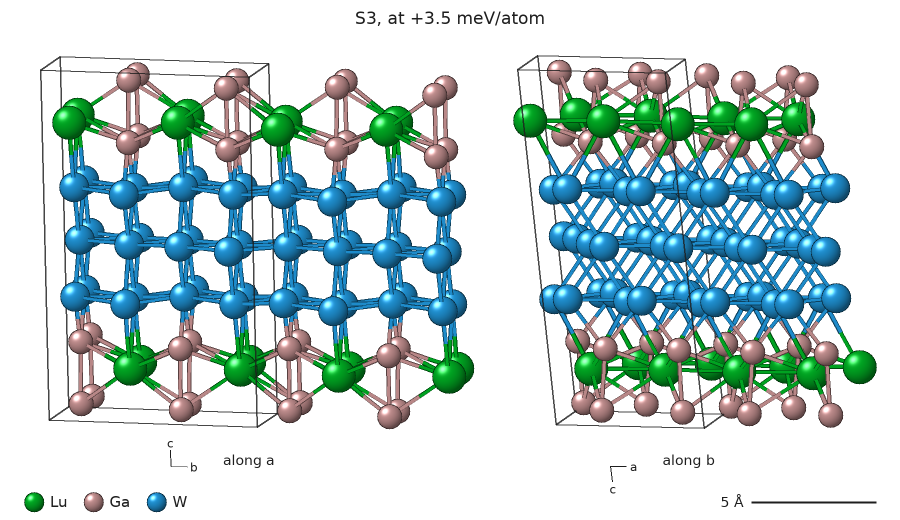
S3, at +3.5 meV/atom, seen along a (left) and along b (right), with its conventional cell outlined.

S4, with 48 atoms in the cell that was calculated:
Cm; a 17.641, b 6.571, c 15.730, α 90.0, β 114.8, γ 90.0
Lu 2a 0.159 0.500 0.647
Lu 2a 0.925 0.500 0.352
Lu 2a 0.909 0.500 0.648
Lu 2a 0.175 0.000 0.353
Lu 2a 0.160 0.000 0.648
Lu 2a 0.923 0.000 0.356
Lu 2a 0.910 0.000 0.644
Lu 2a 0.174 0.500 0.352
Ga 4b 0.309 0.250 0.713
Ga 4b 0.839 0.276 0.461
Ga 4b 0.774 0.249 0.287
Ga 4b 0.995 0.274 0.539
Ga 4b 0.059 0.249 0.713
Ga 4b 0.090 0.788 0.462
Ga 4b 0.024 0.750 0.287
Ga 4b 0.243 0.711 0.539
W 2a 0.542 0.500 0.000
W 4b 0.232 0.250 0.840
W 2a 0.723 0.500 0.150
W 4b 0.667 0.250 0.000
W 2a 0.361 0.500 0.851
W 4b 0.852 0.250 0.160
W 2a 0.792 0.000 0.000
W 4b 0.982 0.250 0.840
W 2a 0.973 0.000 0.150
W 4b 0.917 0.750 0.000
W 2a 0.111 0.500 0.851
W 4b 0.602 0.250 0.160
W 2a 0.542 0.000 0.000
W 2a 0.723 0.000 0.150
W 2a 0.361 0.000 0.850
W 2a 0.792 0.500 0.000
W 2a 0.973 0.500 0.150
W 2a 0.111 0.000 0.851
Lu has 14 to 16 neighbours at 2.88–3.67 Å (uncounted ones from 3.29); Ga has 9 or 10 neighbours at 2.49–3.30 Å (uncounted ones from 2.94); W has 10 to 14 neighbours at 2.55–3.29 Å (uncounted ones from 3.29).
Volume 17.23 Å³/atom. Energy +5.4 meV/atom.

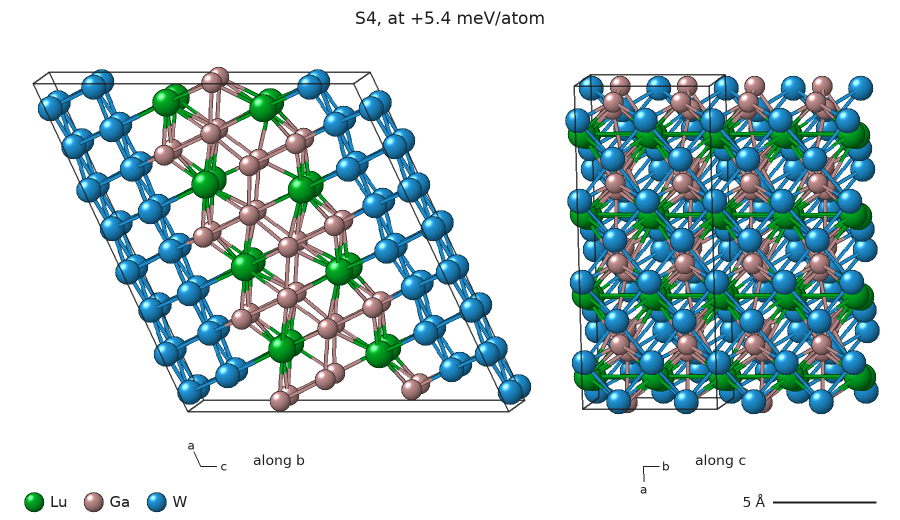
S4, at +5.4 meV/atom, seen along b (left) and along c (right), with its conventional cell outlined.

S5, with 12 atoms in the cell that was calculated:
Cmcm; a 3.279, b 28.520, c 4.416, α 90.0, β 90.0, γ 90.0
Lu 4c 0.000 0.572 0.750
Ga 4c 0.500 0.607 0.250
Ga 4c 0.000 0.980 0.750
W 4c 0.000 0.749 0.750
W 4c 0.500 0.670 0.750
W 4c 0.000 0.676 0.250
Lu has 14 neighbours at 2.92–3.28 Å; Ga has 9 neighbours at 2.47–3.13 Å; W has 10 to 14 neighbours at 2.56–3.28 Å (uncounted ones from 3.28).
Volume 17.20 Å³/atom. Energy +5.5 meV/atom.

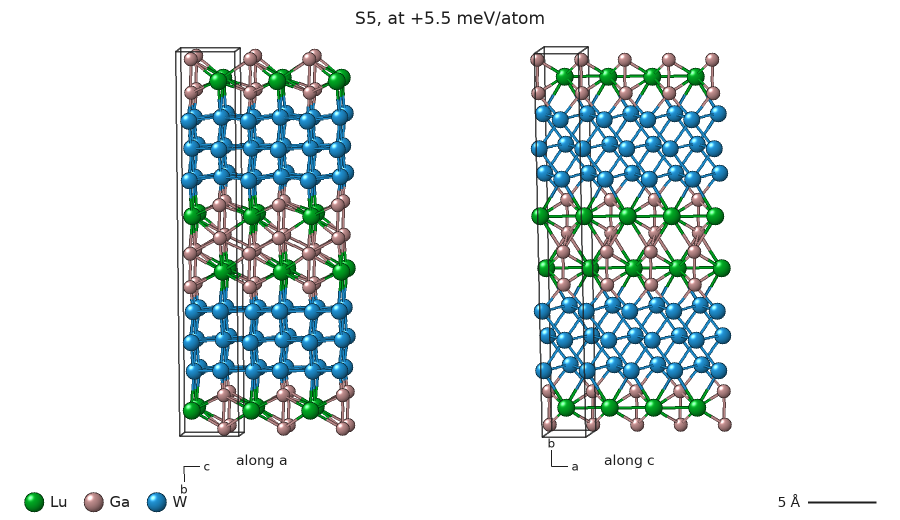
S5, at +5.5 meV/atom, seen along a (left) and along c (right), with its conventional cell outlined.

S6, with 12 atoms in the cell that was calculated:
Cmmm; a 4.406, b 28.540, c 3.283, α 90.0, β 90.0, γ 90.0
Lu 4j 0.500 0.822 0.500
Ga 4i 0.000 0.856 0.000
Ga 4i 0.000 0.770 0.000
W 2a 0.000 0.000 0.000
W 4i 0.500 0.920 0.000
W 2c 0.500 0.000 0.500
W 4j 0.000 0.925 0.500
Lu has 16 neighbours at 2.92–3.67 Å; Ga has 9 neighbours at 2.47–3.13 Å; W has 10 to 14 neighbours at 2.56–3.28 Å (uncounted ones from 3.28).
Volume 17.20 Å³/atom. Energy +7.5 meV/atom.

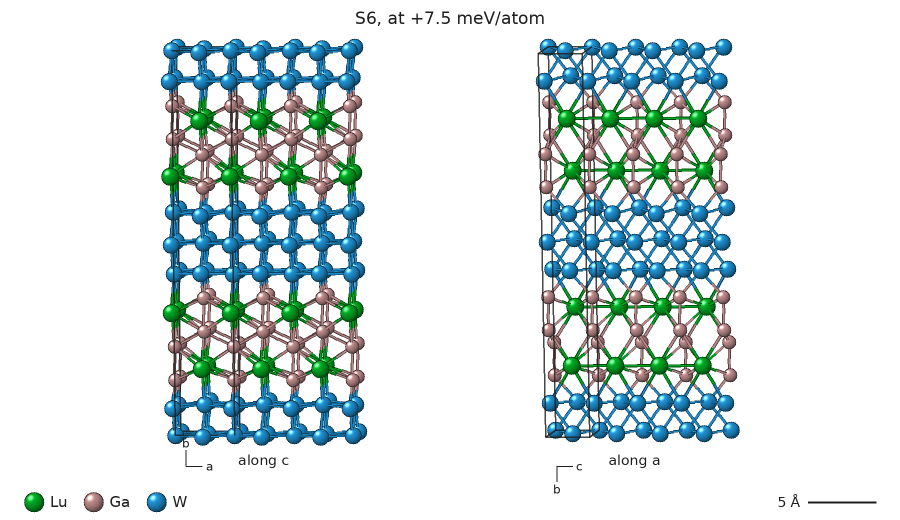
S6, at +7.5 meV/atom, seen along c (left) and along a (right), with its conventional cell outlined.

S7, with 48 atoms in the cell that was calculated:
P1; a 3.282, b 4.416, c 57.287, α 88.7, β 90.0, γ 90.0
Lu 0.504 0.519 0.786
Lu 0.002 0.969 0.961
Lu 0.999 0.298 0.531
Lu 0.997 0.248 0.706
Lu 0.502 0.372 0.282
Lu 0.000 0.819 0.459
Lu 0.002 0.447 0.033
Lu 0.502 0.894 0.210
Ga 0.499 0.806 0.505
Ga 0.502 0.461 0.987
Ga 0.502 0.474 0.944
Ga 0.003 0.071 0.756
Ga 0.499 0.793 0.548
Ga 0.499 0.697 0.736
Ga 0.498 0.754 0.692
Ga 0.004 0.013 0.801
Ga 0.002 0.867 0.299
Ga 0.500 0.312 0.485
Ga 0.500 0.324 0.442
Ga 0.001 0.880 0.256
Ga 0.502 0.942 0.050
Ga 0.002 0.386 0.236
Ga 0.002 0.399 0.193
Ga 0.502 0.955 0.007
W 0.503 0.495 0.872
W 0.004 0.506 0.833
W 0.503 0.983 0.913
W 0.003 0.995 0.873
W 0.504 0.005 0.836
W 0.003 0.484 0.910
W 0.998 0.272 0.620
W 0.499 0.284 0.580
W 0.998 0.761 0.657
W 0.498 0.772 0.620
W 0.999 0.783 0.582
W 0.498 0.261 0.659
W 0.501 0.345 0.370
W 0.001 0.357 0.331
W 0.501 0.833 0.411
W 0.001 0.845 0.371
W 0.501 0.856 0.334
W 0.001 0.334 0.408
W 0.002 0.421 0.121
W 0.502 0.432 0.082
W 0.002 0.908 0.162
W 0.502 0.920 0.122
W 0.002 0.931 0.085
W 0.502 0.409 0.159
Lu has 13 to 16 neighbours at 2.87–3.67 Å (uncounted ones from 3.37); Ga has 8 or 9 neighbours at 2.47–3.38 Å (uncounted ones from 3.28); W has 10 to 14 neighbours at 2.56–3.28 Å (uncounted ones from 3.28).
Volume 17.30 Å³/atom. Energy +22.2 meV/atom.

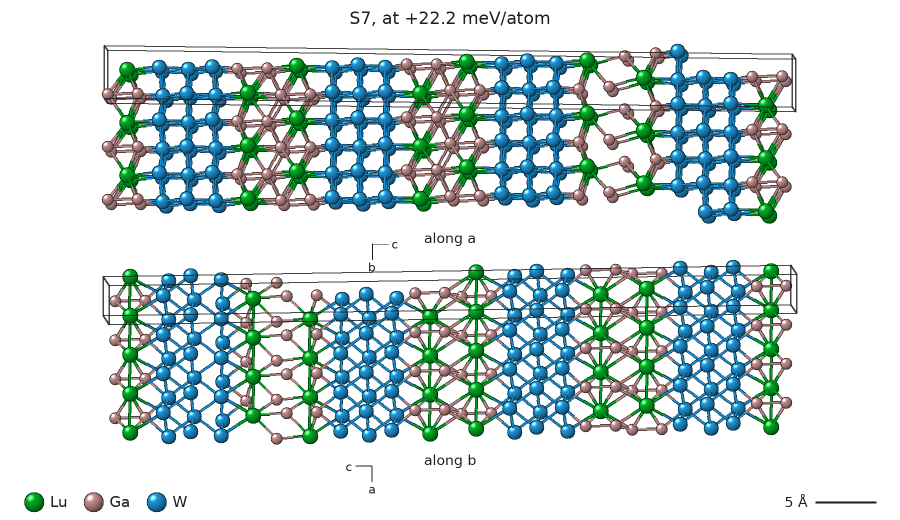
S7, at +22.2 meV/atom, seen along a (above) and along b (below), with its conventional cell outlined.

S8, with 48 atoms in the cell that was calculated:
Pm; a 6.543, b 4.419, c 28.942, α 90.0, β 93.2, γ 90.0
Lu 1a 0.705 0.000 0.927
Lu 1a 0.599 0.000 0.502
Lu 1b 0.370 0.500 0.582
Lu 1a 0.205 0.000 0.927
Lu 1b 0.869 0.500 0.582
Lu 1a 0.077 0.000 0.418
Lu 1b 0.741 0.500 0.073
Lu 1b 0.241 0.500 0.073
Ga 1b 0.450 0.500 0.895
Ga 1a 0.127 0.000 0.610
Ga 1b 0.429 0.500 0.981
Ga 1b 0.944 0.500 0.895
Ga 1a 0.105 0.000 0.521
Ga 1a 0.626 0.000 0.607
Ga 1b 0.008 0.500 0.981
Ga 1b 0.808 0.500 0.393
Ga 1a 0.517 0.000 0.019
Ga 1a 0.496 0.000 0.105
Ga 1b 0.886 0.500 0.482
Ga 1b 0.333 0.500 0.392
Ga 1a 0.572 0.000 0.399
Ga 1a 0.938 0.000 0.019
Ga 1a 0.002 0.000 0.105
Ga 1b 0.302 0.500 0.481
W 1b 0.411 0.500 0.752
W 1b 0.180 0.500 0.826
W 1a 0.395 0.000 0.679
W 1a 0.162 0.000 0.753
W 1a 0.431 0.000 0.832
W 1b 0.142 0.500 0.673
W 1b 0.912 0.500 0.752
W 1b 0.680 0.500 0.826
W 1a 0.892 0.000 0.679
W 1a 0.662 0.000 0.754
W 1a 0.932 0.000 0.832
W 1b 0.642 0.500 0.674
W 1b 0.785 0.500 0.246
W 1b 0.553 0.500 0.321
W 1a 0.766 0.000 0.173
W 1a 0.534 0.000 0.247
W 1a 0.805 0.000 0.324
W 1b 0.514 0.500 0.168
W 1b 0.283 0.500 0.246
W 1b 0.053 0.500 0.324
W 1a 0.266 0.000 0.173
W 1a 0.034 0.000 0.248
W 1a 0.302 0.000 0.324
W 1b 0.014 0.500 0.168
Lu has 12 to 16 neighbours at 2.84–4.07 Å (uncounted ones from 3.27); Ga has 7 to 11 neighbours at 2.51–3.32 Å (uncounted ones from 2.71); W has 10 to 14 neighbours at 2.55–3.51 Å (uncounted ones from 2.93).
Volume 17.41 Å³/atom. Energy +26.0 meV/atom.

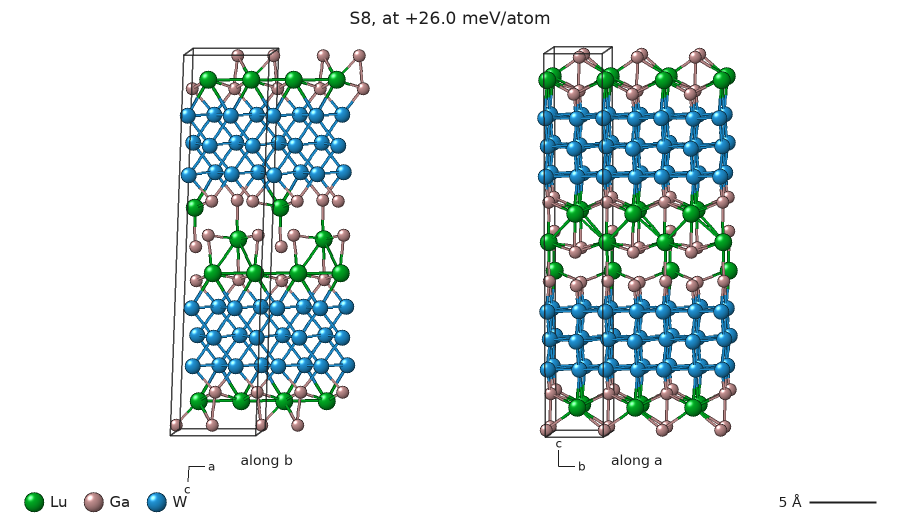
S8, at +26.0 meV/atom, seen along b (left) and along a (right), with its conventional cell outlined.

S9, with 48 atoms in the cell that was calculated:
Pm; a 6.549, b 4.414, c 28.949, α 90.0, β 93.3, γ 90.0
Lu 1a 0.287 0.000 0.323
Lu 1a 0.787 0.000 0.322
Lu 1b 0.250 0.500 0.176
Lu 1b 0.749 0.500 0.176
Lu 1b 0.162 0.500 0.832
Lu 1b 0.663 0.500 0.832
Lu 1a 0.374 0.000 0.667
Lu 1a 0.893 0.000 0.751
Ga 1a 0.488 0.000 0.144
Ga 1b 0.042 0.500 0.355
Ga 1b 0.483 0.500 0.268
Ga 1a 0.973 0.000 0.230
Ga 1a 0.994 0.000 0.144
Ga 1b 0.547 0.500 0.354
Ga 1b 0.063 0.500 0.268
Ga 1a 0.553 0.000 0.230
Ga 1b 0.631 0.500 0.642
Ga 1a 0.919 0.000 0.856
Ga 1a 0.398 0.000 0.770
Ga 1a 0.869 0.000 0.648
Ga 1b 0.105 0.500 0.642
Ga 1a 0.420 0.000 0.860
Ga 1b 0.181 0.500 0.731
Ga 1b 0.596 0.500 0.731
W 1a 0.456 0.000 0.002
W 1a 0.561 0.000 0.417
W 1a 0.724 0.000 0.076
W 1b 0.206 0.500 0.002
W 1b 0.312 0.500 0.423
W 1b 0.476 0.500 0.081
W 1a 0.955 0.000 0.002
W 1a 0.061 0.000 0.417
W 1a 0.224 0.000 0.076
W 1a 0.831 0.000 0.496
W 1b 0.812 0.500 0.423
W 1b 0.976 0.500 0.081
W 1b 0.580 0.500 0.497
W 1b 0.436 0.500 0.923
W 1b 0.849 0.500 0.570
W 1a 0.331 0.000 0.497
W 1a 0.185 0.000 0.928
W 1a 0.599 0.000 0.574
W 1b 0.082 0.500 0.497
W 1b 0.936 0.500 0.924
W 1b 0.350 0.500 0.573
W 1b 0.705 0.500 0.002
W 1a 0.689 0.000 0.928
W 1a 0.102 0.000 0.574
Lu has 12 to 16 neighbours at 2.84–4.07 Å (uncounted ones from 3.27); Ga has 7 to 11 neighbours at 2.51–3.33 Å (uncounted ones from 2.70); W has 10 to 14 neighbours at 2.55–3.50 Å (uncounted ones from 2.94).
Volume 17.40 Å³/atom. Energy +27.0 meV/atom.

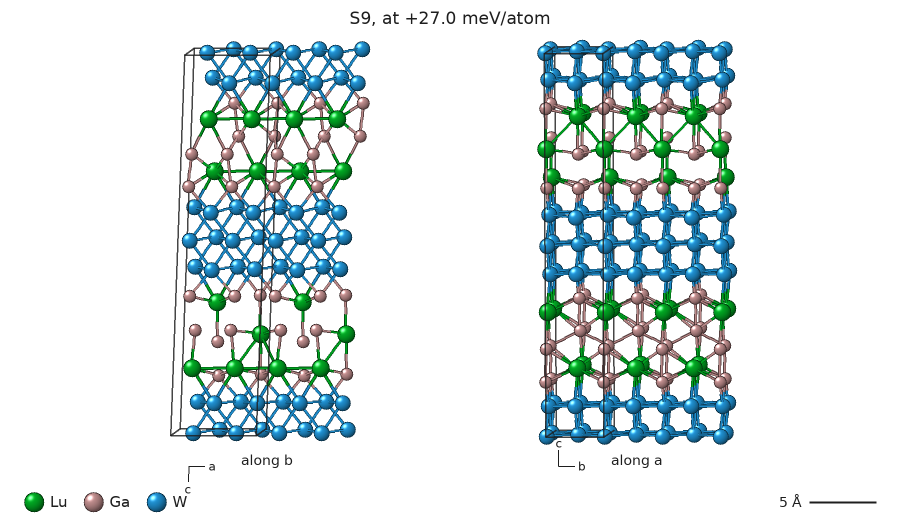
S9, at +27.0 meV/atom, seen along b (left) and along a (right), with its conventional cell outlined.

S10, with 48 atoms in the cell that was calculated:
Pmm2; a 3.275, b 4.405, c 57.767, α 90.0, β 90.0, γ 90.0
Lu 1a 0.000 0.000 0.206
Lu 1d 0.500 0.500 0.030
Lu 1d 0.500 0.500 0.479
Lu 1b 0.000 0.500 0.276
Lu 1a 0.000 0.000 0.711
Lu 1d 0.500 0.500 0.537
Lu 1c 0.500 0.000 0.958
Lu 1b 0.000 0.500 0.783
Ga 1d 0.500 0.500 0.189
Ga 1a 0.000 0.000 0.004
Ga 1a 0.000 0.000 0.047
Ga 1d 0.500 0.500 0.232
Ga 1a 0.000 0.000 0.463
Ga 1c 0.500 0.000 0.255
Ga 1d 0.500 0.500 0.317
Ga 1a 0.000 0.000 0.315
Ga 1d 0.500 0.500 0.694
Ga 1a 0.000 0.000 0.508
Ga 1a 0.000 0.000 0.552
Ga 1d 0.500 0.500 0.737
Ga 1b 0.000 0.500 0.941
Ga 1c 0.500 0.000 0.757
Ga 1c 0.500 0.000 0.800
Ga 1b 0.000 0.500 0.984
W 1a 0.000 0.000 0.118
W 1c 0.500 0.000 0.157
W 1b 0.000 0.500 0.078
W 1d 0.500 0.500 0.117
W 1b 0.000 0.500 0.155
W 1c 0.500 0.000 0.081
W 1d 0.500 0.500 0.392
W 1b 0.000 0.500 0.432
W 1c 0.500 0.000 0.354
W 1a 0.000 0.000 0.392
W 1c 0.500 0.000 0.429
W 1b 0.000 0.500 0.354
W 1a 0.000 0.000 0.624
W 1c 0.500 0.000 0.663
W 1b 0.000 0.500 0.584
W 1d 0.500 0.500 0.623
W 1b 0.000 0.500 0.660
W 1c 0.500 0.000 0.586
W 1c 0.500 0.000 0.871
W 1a 0.000 0.000 0.910
W 1d 0.500 0.500 0.831
W 1b 0.000 0.500 0.870
W 1d 0.500 0.500 0.907
W 1a 0.000 0.000 0.834
Lu has 12 to 15 neighbours at 2.88–3.61 Å (uncounted ones from 3.28); Ga has 8 to 10 neighbours at 2.47–3.28 Å (uncounted ones from 3.28); W has 10 to 14 neighbours at 2.56–3.28 Å (uncounted ones from 3.05).
Volume 17.36 Å³/atom. Energy +27.5 meV/atom.

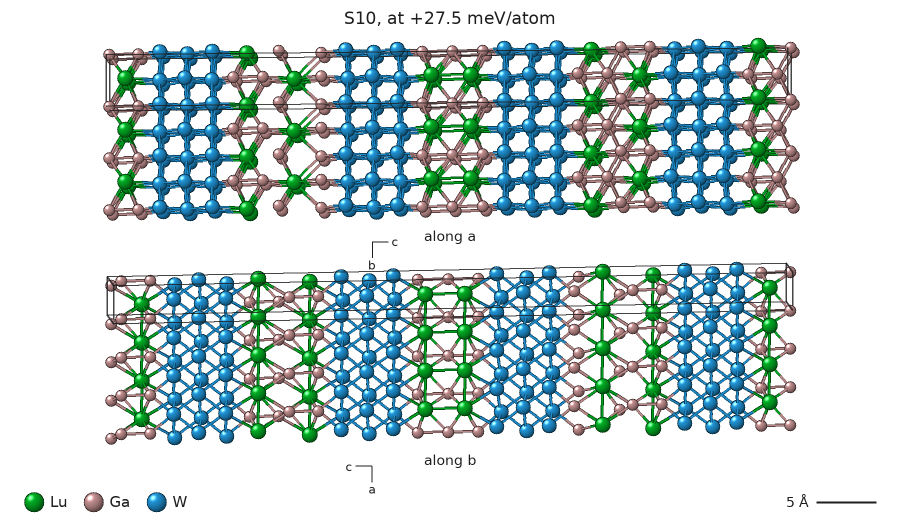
S10, at +27.5 meV/atom, seen along a (above) and along b (below), with its conventional cell outlined.

S11, with 48 atoms in the cell that was calculated:
P1; a 4.423, b 6.514, c 29.072, α 88.9, β 90.0, γ 90.0
Lu 0.733 0.734 0.926
Lu 0.731 0.563 0.527
Lu 0.733 0.234 0.926
Lu 0.232 0.992 0.575
Lu 0.731 0.935 0.420
Lu 0.232 0.722 0.072
Lu 0.731 0.444 0.415
Lu 0.232 0.222 0.071
Ga 0.233 0.490 0.894
Ga 0.232 0.515 0.601
Ga 0.732 0.257 0.606
Ga 0.233 0.441 0.980
Ga 0.233 0.984 0.894
Ga 0.732 0.099 0.513
Ga 0.732 0.764 0.611
Ga 0.233 0.019 0.980
Ga 0.231 0.701 0.386
Ga 0.733 0.515 0.018
Ga 0.732 0.467 0.104
Ga 0.231 0.693 0.472
Ga 0.232 0.190 0.389
Ga 0.733 0.937 0.018
Ga 0.732 0.973 0.104
Ga 0.232 0.267 0.479
W 0.234 0.498 0.752
W 0.233 0.242 0.826
W 0.734 0.502 0.680
W 0.733 0.248 0.754
W 0.733 0.492 0.832
W 0.234 0.253 0.675
W 0.233 0.999 0.752
W 0.233 0.742 0.826
W 0.734 0.007 0.678
W 0.733 0.748 0.754
W 0.733 0.992 0.832
W 0.234 0.756 0.676
W 0.232 0.708 0.244
W 0.232 0.450 0.319
W 0.732 0.714 0.172
W 0.732 0.458 0.246
W 0.732 0.702 0.323
W 0.232 0.465 0.166
W 0.232 0.208 0.244
W 0.232 0.953 0.318
W 0.732 0.214 0.172
W 0.732 0.958 0.246
W 0.732 0.200 0.324
W 0.232 0.964 0.166
Lu has 10 to 14 neighbours at 2.79–3.91 Å (uncounted ones from 3.22); Ga has 6 to 12 neighbours at 2.50–3.56 Å (uncounted ones from 2.68); W has 10 to 14 neighbours at 2.55–3.40 Å (uncounted ones from 2.90).
Volume 17.45 Å³/atom. Energy +28.8 meV/atom.

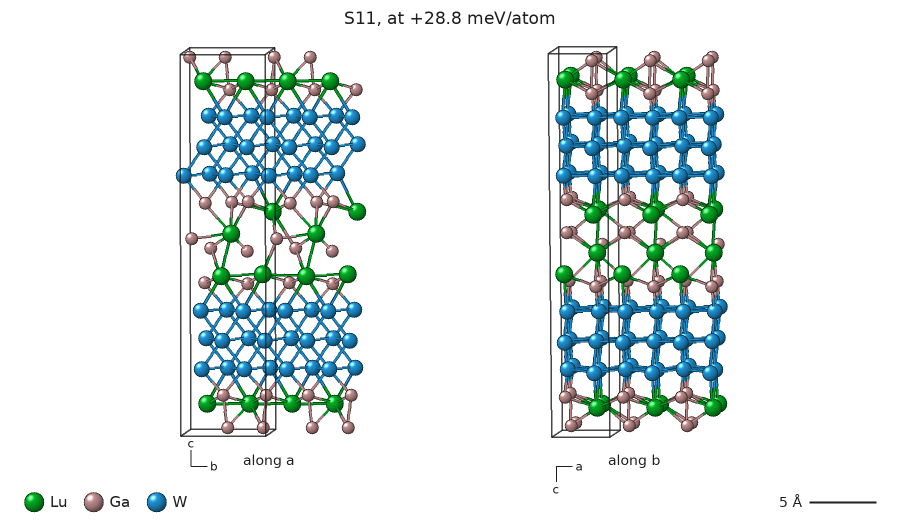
S11, at +28.8 meV/atom, seen along a (left) and along b (right), with its conventional cell outlined.

S12, with 48 atoms in the cell that was calculated:
Pm; a 3.271, b 4.412, c 57.758, α 90.0, β 90.0, γ 90.0
Lu 1a 0.502 0.000 0.781
Lu 1b 0.004 0.500 0.957
Lu 1a 0.001 0.000 0.535
Lu 1b 0.502 0.500 0.710
Lu 1b 0.503 0.500 0.303
Lu 1a 0.002 0.000 0.477
Lu 1a 0.005 0.000 0.028
Lu 1b 0.505 0.500 0.204
Ga 1b 0.003 0.500 0.798
Ga 1a 0.504 0.000 0.983
Ga 1a 0.503 0.000 0.940
Ga 1b 0.002 0.500 0.755
Ga 1b 0.501 0.500 0.551
Ga 1b 0.815 0.500 0.253
Ga 1a 0.001 0.000 0.693
Ga 1a 0.002 0.000 0.736
Ga 1a 0.001 0.000 0.320
Ga 1b 0.502 0.500 0.506
Ga 1b 0.502 0.500 0.462
Ga 1a 0.049 0.000 0.276
Ga 1b 0.505 0.500 0.045
Ga 1a 0.051 0.000 0.231
Ga 1a 0.003 0.000 0.187
Ga 1b 0.504 0.500 0.002
W 1a 0.503 0.000 0.869
W 1a 0.003 0.000 0.829
W 1b 0.503 0.500 0.909
W 1b 0.003 0.500 0.870
W 1b 0.503 0.500 0.832
W 1a 0.003 0.000 0.906
W 1a 0.001 0.000 0.622
W 1a 0.501 0.000 0.582
W 1b 0.001 0.500 0.662
W 1b 0.501 0.500 0.622
W 1b 0.001 0.500 0.585
W 1a 0.501 0.000 0.659
W 1b 0.502 0.500 0.390
W 1b 0.003 0.500 0.351
W 1a 0.502 0.000 0.430
W 1a 0.002 0.000 0.391
W 1a 0.502 0.000 0.354
W 1b 0.002 0.500 0.428
W 1a 0.005 0.000 0.116
W 1a 0.505 0.000 0.076
W 1b 0.005 0.500 0.156
W 1b 0.505 0.500 0.117
W 1b 0.005 0.500 0.079
W 1a 0.504 0.000 0.153
Lu has 13 to 15 neighbours at 2.89–3.62 Å (uncounted ones from 3.63); Ga has 6 to 10 neighbours at 2.47–3.23 Å (uncounted ones from 3.27); W has 10 to 14 neighbours at 2.56–3.27 Å (uncounted ones from 3.27).
Volume 17.37 Å³/atom. Energy +29.6 meV/atom.

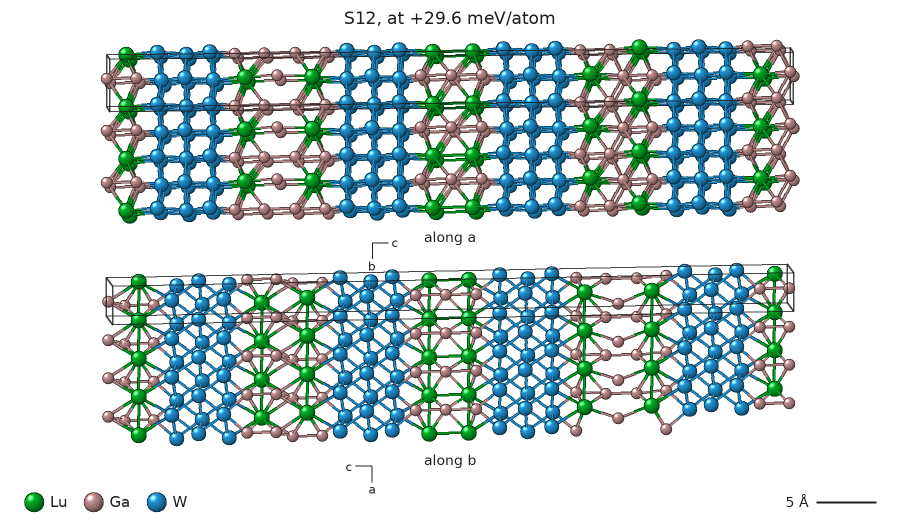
S12, at +29.6 meV/atom, seen along a (above) and along b (below), with its conventional cell outlined.

S13, with 48 atoms in the cell that was calculated:
Pm; a 6.520, b 4.416, c 29.212, α 90.0, β 95.4, γ 90.0
Lu 1a 0.305 0.000 0.323
Lu 1a 0.804 0.000 0.323
Lu 1b 0.244 0.500 0.178
Lu 1b 0.743 0.500 0.178
Lu 1b 0.099 0.500 0.834
Lu 1b 0.606 0.500 0.830
Lu 1a 0.473 0.000 0.675
Lu 1b 0.927 0.500 0.723
Ga 1a 0.477 0.000 0.146
Ga 1b 0.065 0.500 0.355
Ga 1b 0.493 0.500 0.269
Ga 1a 0.977 0.000 0.232
Ga 1a 0.983 0.000 0.146
Ga 1b 0.571 0.500 0.355
Ga 1b 0.071 0.500 0.269
Ga 1a 0.556 0.000 0.232
Ga 1b 0.684 0.500 0.639
Ga 1a 0.857 0.000 0.863
Ga 1a 0.245 0.000 0.771
Ga 1a 0.937 0.000 0.649
Ga 1b 0.193 0.500 0.643
Ga 1a 0.366 0.000 0.861
Ga 1a 0.821 0.000 0.777
Ga 1b 0.397 0.500 0.737
W 1a 0.421 0.000 0.004
W 1a 0.594 0.000 0.418
W 1a 0.702 0.000 0.078
W 1b 0.171 0.500 0.004
W 1b 0.346 0.500 0.423
W 1b 0.454 0.500 0.083
W 1a 0.921 0.000 0.004
W 1a 0.094 0.000 0.418
W 1a 0.202 0.000 0.078
W 1a 0.877 0.000 0.496
W 1b 0.846 0.500 0.423
W 1b 0.954 0.500 0.083
W 1b 0.627 0.500 0.497
W 1b 0.389 0.500 0.926
W 1b 0.911 0.500 0.570
W 1a 0.377 0.000 0.496
W 1a 0.141 0.000 0.930
W 1a 0.658 0.000 0.573
W 1b 0.128 0.500 0.497
W 1b 0.887 0.500 0.926
W 1b 0.406 0.500 0.572
W 1b 0.671 0.500 0.005
W 1a 0.638 0.000 0.931
W 1a 0.162 0.000 0.574
Lu has 10 to 14 neighbours at 2.78–3.92 Å (uncounted ones from 3.22); Ga has 6 to 12 neighbours at 2.50–3.56 Å (uncounted ones from 2.68); W has 10 to 14 neighbours at 2.54–3.41 Å (uncounted ones from 2.90).
Volume 17.45 Å³/atom. Energy +30.4 meV/atom.

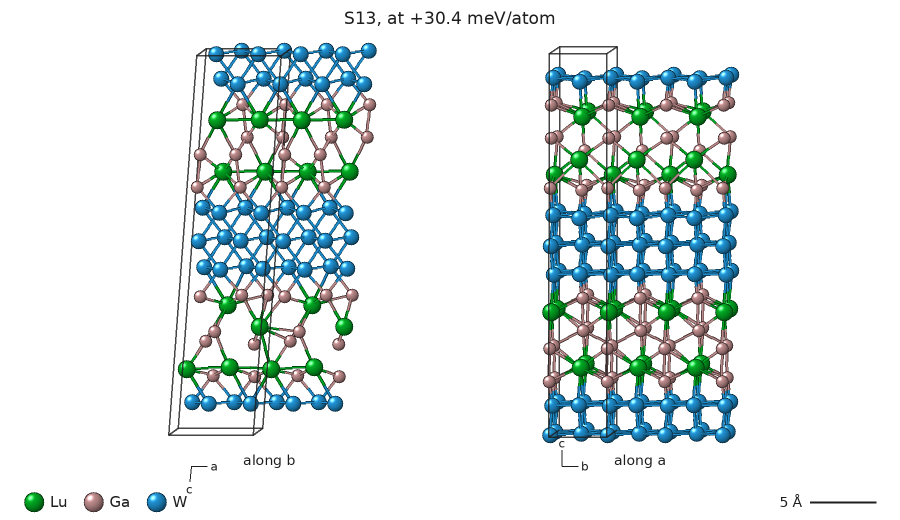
S13, at +30.4 meV/atom, seen along b (left) and along a (right), with its conventional cell outlined.

S14, with 48 atoms in the cell that was calculated:
Pm; a 13.056, b 4.417, c 15.231, α 90.0, β 107.8, γ 90.0
Lu 1b 0.030 0.500 0.954
Lu 1b 0.764 0.500 0.946
Lu 1a 0.633 0.000 0.248
Lu 1a 0.882 0.000 0.243
Lu 1b 0.500 0.500 0.944
Lu 1a 0.252 0.000 0.039
Lu 1a 0.133 0.000 0.235
Lu 1a 0.386 0.000 0.259
Ga 1b 0.035 0.500 0.306
Ga 1a 0.099 0.000 0.872
Ga 1a 0.961 0.000 0.054
Ga 1b 0.232 0.500 0.894
Ga 1b 0.947 0.500 0.132
Ga 1b 0.778 0.500 0.308
Ga 1a 0.353 0.000 0.884
Ga 1a 0.670 0.000 0.056
Ga 1b 0.426 0.500 0.132
Ga 1b 0.530 0.500 0.309
Ga 1a 0.613 0.000 0.882
Ga 1a 0.476 0.000 0.065
Ga 1b 0.738 0.500 0.134
Ga 1b 0.278 0.500 0.313
Ga 1a 0.867 0.000 0.881
Ga 1b 0.221 0.500 0.143
W 1b 0.131 0.500 0.592
W 1b 0.312 0.500 0.750
W 1b 0.954 0.500 0.442
W 1a 0.257 0.000 0.593
W 1a 0.932 0.000 0.736
W 1a 0.075 0.000 0.433
W 1b 0.880 0.500 0.591
W 1b 0.058 0.500 0.742
W 1b 0.703 0.500 0.446
W 1a 0.004 0.000 0.587
W 1a 0.182 0.000 0.737
W 1a 0.824 0.000 0.432
W 1b 0.633 0.500 0.598
W 1b 0.455 0.500 0.449
W 1a 0.755 0.000 0.592
W 1a 0.434 0.000 0.747
W 1a 0.575 0.000 0.437
W 1b 0.384 0.500 0.598
W 1b 0.565 0.500 0.757
W 1b 0.204 0.500 0.448
W 1b 0.816 0.500 0.753
W 1a 0.508 0.000 0.596
W 1a 0.688 0.000 0.745
W 1a 0.326 0.000 0.439
Lu has 12 to 16 neighbours at 2.71–3.76 Å (uncounted ones from 3.20); Ga has 7 to 12 neighbours at 2.47–3.54 Å (uncounted ones from 2.73); W has 10 to 14 neighbours at 2.50–3.46 Å (uncounted ones from 2.88).
Volume 17.42 Å³/atom. Energy +30.6 meV/atom.

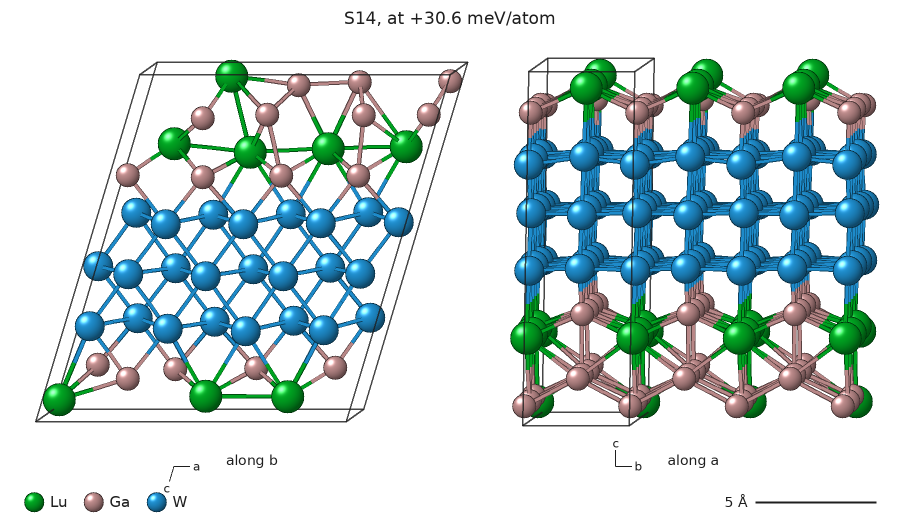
S14, at +30.6 meV/atom, seen along b (left) and along a (right), with its conventional cell outlined.

S15, with 48 atoms in the cell that was calculated:
Pmm2; a 3.277, b 4.416, c 57.497, α 90.0, β 90.0, γ 90.0
Lu 1d 0.500 0.500 0.208
Lu 1a 0.000 0.000 0.031
Lu 1a 0.000 0.000 0.478
Lu 1d 0.500 0.500 0.305
Lu 1d 0.500 0.500 0.711
Lu 1a 0.000 0.000 0.536
Lu 1b 0.000 0.500 0.959
Lu 1c 0.500 0.000 0.783
Ga 1a 0.000 0.000 0.190
Ga 1d 0.500 0.500 0.005
Ga 1d 0.500 0.500 0.048
Ga 1a 0.000 0.000 0.233
Ga 1d 0.500 0.500 0.462
Ga 1b 0.000 0.500 0.259
Ga 1a 0.000 0.000 0.319
Ga 1c 0.500 0.000 0.271
Ga 1a 0.000 0.000 0.694
Ga 1d 0.500 0.500 0.507
Ga 1d 0.500 0.500 0.551
Ga 1a 0.000 0.000 0.737
Ga 1c 0.500 0.000 0.942
Ga 1b 0.000 0.500 0.757
Ga 1b 0.000 0.500 0.800
Ga 1c 0.500 0.000 0.985
W 1d 0.500 0.500 0.120
W 1b 0.000 0.500 0.159
W 1c 0.500 0.000 0.079
W 1a 0.000 0.000 0.119
W 1c 0.500 0.000 0.156
W 1b 0.000 0.500 0.082
W 1a 0.000 0.000 0.391
W 1c 0.500 0.000 0.431
W 1b 0.000 0.500 0.351
W 1d 0.500 0.500 0.390
W 1b 0.000 0.500 0.428
W 1c 0.500 0.000 0.354
W 1d 0.500 0.500 0.623
W 1b 0.000 0.500 0.663
W 1c 0.500 0.000 0.583
W 1a 0.000 0.000 0.623
W 1c 0.500 0.000 0.660
W 1b 0.000 0.500 0.586
W 1b 0.000 0.500 0.872
W 1d 0.500 0.500 0.911
W 1a 0.000 0.000 0.831
W 1c 0.500 0.000 0.871
W 1a 0.000 0.000 0.908
W 1d 0.500 0.500 0.834
Lu has 12 to 15 neighbours at 2.86–3.62 Å (uncounted ones from 3.37); Ga has 4 to 10 neighbours at 2.47–3.37 Å (uncounted ones from 2.84); W has 10 to 14 neighbours at 2.56–3.28 Å (uncounted ones from 3.28).
Volume 17.34 Å³/atom. Energy +31.6 meV/atom.

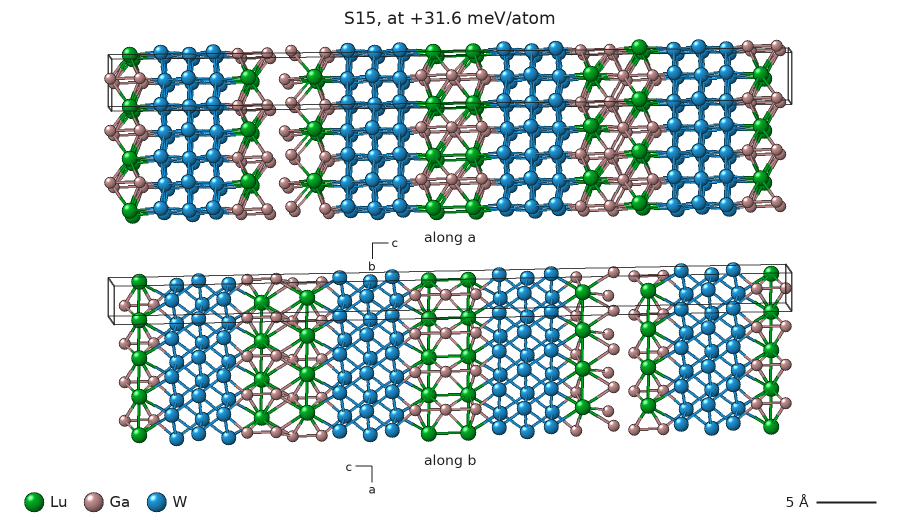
S15, at +31.6 meV/atom, seen along a (above) and along b (below), with its conventional cell outlined.

S16, with 48 atoms in the cell that was calculated:
Cm; a 29.641, b 4.410, c 13.069, α 90.0, β 101.8, γ 90.0
Lu 2a 0.150 0.500 0.467
Lu 2a 0.301 0.000 0.300
Lu 2a 0.149 0.500 0.204
Lu 2a 0.306 0.000 0.051
Lu 2a 0.196 0.000 0.945
Lu 2a 0.294 0.000 0.800
Lu 2a 0.154 0.500 0.733
Lu 2a 0.298 0.000 0.548
Ga 2a 0.117 0.000 0.579
Ga 2a 0.244 0.500 0.418
Ga 2a 0.333 0.500 0.937
Ga 2a 0.210 0.000 0.165
Ga 2a 0.118 0.000 0.325
Ga 2a 0.243 0.500 0.107
Ga 2a 0.331 0.500 0.190
Ga 2a 0.205 0.000 0.360
Ga 2a 0.119 0.000 0.065
Ga 2a 0.123 0.500 0.942
Ga 2a 0.331 0.500 0.436
Ga 2a 0.248 0.500 0.900
Ga 2a 0.113 0.000 0.812
Ga 2a 0.242 0.500 0.627
Ga 2a 0.330 0.500 0.692
Ga 2a 0.204 0.000 0.651
W 2a 0.475 0.000 0.380
W 2a 0.051 0.500 0.040
W 2a 0.400 0.500 0.345
W 2a 0.474 0.500 0.005
W 2a 0.049 0.000 0.417
W 2a 0.394 0.000 0.467
W 2a 0.475 0.000 0.131
W 2a 0.055 0.500 0.292
W 2a 0.400 0.500 0.096
W 2a 0.475 0.500 0.255
W 2a 0.051 0.000 0.163
W 2a 0.396 0.000 0.219
W 2a 0.472 0.000 0.879
W 2a 0.053 0.500 0.543
W 2a 0.400 0.500 0.844
W 2a 0.473 0.500 0.503
W 2a 0.046 0.000 0.912
W 2a 0.396 0.000 0.968
W 2a 0.471 0.000 0.627
W 2a 0.048 0.500 0.787
W 2a 0.398 0.500 0.595
W 2a 0.472 0.500 0.753
W 2a 0.045 0.000 0.662
W 2a 0.393 0.000 0.717
Lu has 12 to 16 neighbours at 2.71–3.77 Å (uncounted ones from 3.21); Ga has 7 to 12 neighbours at 2.46–3.54 Å (uncounted ones from 2.73); W has 10 to 14 neighbours at 2.50–3.47 Å (uncounted ones from 2.89).
Volume 17.42 Å³/atom. Energy +32.4 meV/atom.

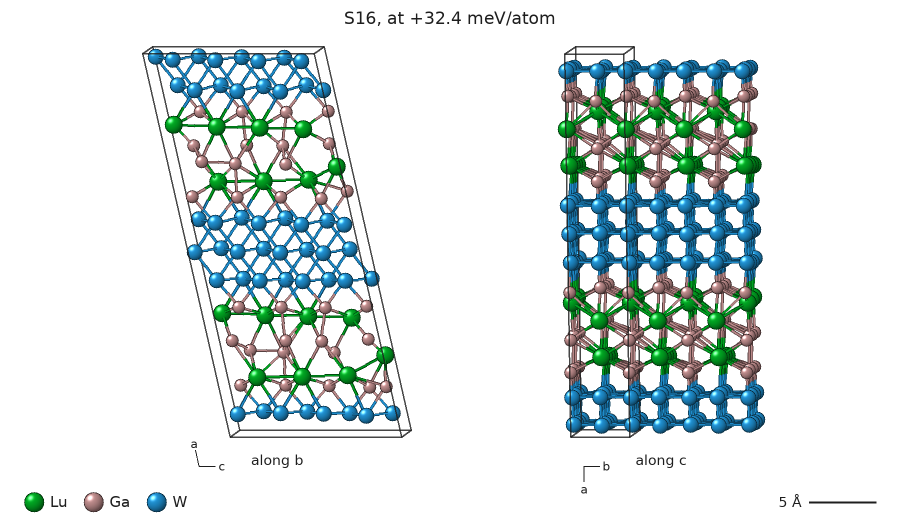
S16, at +32.4 meV/atom, seen along b (left) and along c (right), with its conventional cell outlined.

S17, with 48 atoms in the cell that was calculated:
Pm; a 6.482, b 4.437, c 29.330, α 90.0, β 96.3, γ 90.0
Lu 1a 0.649 0.000 0.381
Lu 1a 0.149 0.000 0.381
Lu 1b 0.721 0.500 0.526
Lu 1b 0.221 0.500 0.526
Lu 1a 0.645 0.000 0.873
Lu 1b 0.223 0.500 0.030
Lu 1a 0.701 0.000 0.986
Lu 1a 0.179 0.000 0.941
Ga 1a 0.490 0.000 0.558
Ga 1b 0.886 0.500 0.349
Ga 1b 0.464 0.500 0.435
Ga 1a 0.983 0.000 0.472
Ga 1a 0.984 0.000 0.558
Ga 1b 0.380 0.500 0.349
Ga 1b 0.887 0.500 0.435
Ga 1a 0.406 0.000 0.472
Ga 1a 0.131 0.000 0.845
Ga 1a 0.002 0.000 0.063
Ga 1b 0.899 0.500 0.846
Ga 1b 0.474 0.500 0.936
Ga 1b 0.737 0.500 0.057
Ga 1a 0.478 0.000 0.063
Ga 1b 0.364 0.500 0.846
Ga 1b 0.880 0.500 0.936
W 1b 0.309 0.500 0.698
W 1a 0.352 0.000 0.287
W 1a 0.271 0.000 0.626
W 1a 0.558 0.000 0.700
W 1b 0.599 0.500 0.281
W 1b 0.518 0.500 0.620
W 1b 0.806 0.500 0.698
W 1a 0.852 0.000 0.287
W 1a 0.771 0.000 0.626
W 1a 0.062 0.000 0.209
W 1b 0.099 0.500 0.281
W 1b 0.018 0.500 0.620
W 1b 0.312 0.500 0.207
W 1a 0.350 0.000 0.775
W 1a 0.775 0.000 0.134
W 1a 0.563 0.000 0.209
W 1b 0.596 0.500 0.776
W 1b 0.027 0.500 0.131
W 1b 0.812 0.500 0.207
W 1a 0.841 0.000 0.775
W 1a 0.275 0.000 0.134
W 1a 0.058 0.000 0.699
W 1b 0.094 0.500 0.772
W 1b 0.521 0.500 0.131
Lu has 10 to 15 neighbours at 2.81–3.80 Å (uncounted ones from 3.25); Ga has 7 to 10 neighbours at 2.51–3.35 Å (uncounted ones from 2.68); W has 10 to 14 neighbours at 2.55–3.35 Å (uncounted ones from 2.97).
Volume 17.47 Å³/atom. Energy +33.1 meV/atom.

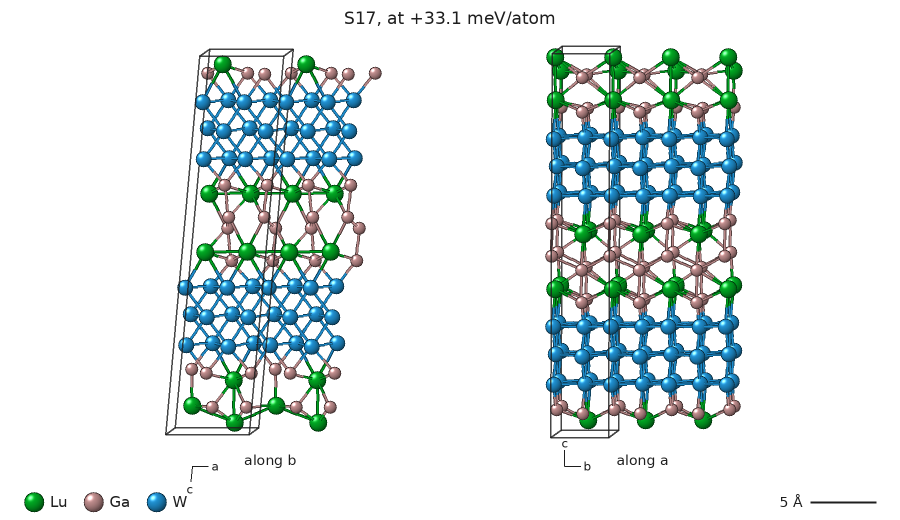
S17, at +33.1 meV/atom, seen along b (left) and along a (right), with its conventional cell outlined.

S18, with 48 atoms in the cell that was calculated:
P1; a 3.273, b 4.415, c 57.768, α 91.1, β 90.0, γ 90.0
Lu 0.506 0.611 0.208
Lu 0.006 0.066 0.031
Lu 0.001 0.928 0.481
Lu 0.000 0.882 0.307
Lu 0.506 0.486 0.713
Lu 0.004 0.943 0.539
Lu 0.007 0.548 0.960
Lu 0.507 0.004 0.784
Ga 0.006 0.105 0.190
Ga 0.507 0.560 0.006
Ga 0.506 0.570 0.048
Ga 0.002 0.666 0.256
Ga 0.501 0.425 0.465
Ga 0.501 0.317 0.278
Ga 0.500 0.392 0.322
Ga 0.005 0.138 0.234
Ga 0.006 0.982 0.696
Ga 0.502 0.436 0.510
Ga 0.504 0.447 0.554
Ga 0.007 0.993 0.739
Ga 0.507 0.044 0.943
Ga 0.007 0.498 0.759
Ga 0.007 0.508 0.801
Ga 0.507 0.055 0.986
W 0.506 0.588 0.120
W 0.006 0.598 0.159
W 0.506 0.078 0.080
W 0.006 0.088 0.119
W 0.506 0.097 0.156
W 0.006 0.579 0.083
W 0.001 0.906 0.394
W 0.501 0.916 0.434
W 0.000 0.397 0.357
W 0.501 0.406 0.394
W 0.001 0.416 0.431
W 0.500 0.897 0.354
W 0.505 0.465 0.626
W 0.005 0.474 0.665
W 0.504 0.955 0.586
W 0.005 0.964 0.625
W 0.505 0.974 0.662
W 0.004 0.455 0.588
W 0.007 0.526 0.873
W 0.507 0.536 0.912
W 0.007 0.016 0.833
W 0.507 0.026 0.872
W 0.007 0.036 0.909
W 0.507 0.517 0.836
Lu has 13 to 15 neighbours at 2.87–3.64 Å (uncounted ones from 3.40); Ga has 7 to 10 neighbours at 2.46–3.40 Å (uncounted ones from 3.10); W has 10 to 14 neighbours at 2.56–3.27 Å (uncounted ones from 3.27).
Volume 17.39 Å³/atom. Energy +34.4 meV/atom.

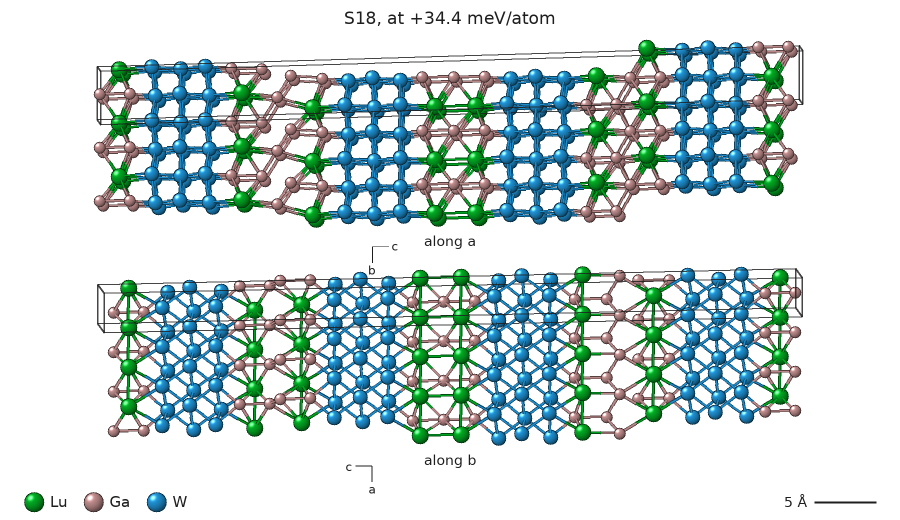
S18, at +34.4 meV/atom, seen along a (above) and along b (below), with its conventional cell outlined.

S19, with 48 atoms in the cell that was calculated:
P1; a 5.516, b 5.516, c 28.713, α 93.5, β 90.4, γ 107.4
Lu 0.861 0.455 0.670
Lu 0.043 0.528 0.178
Lu 0.813 0.829 0.321
Lu 0.362 0.955 0.670
Lu 0.499 0.396 0.827
Lu 0.875 0.985 0.755
Lu 0.542 0.028 0.178
Lu 0.313 0.329 0.321
Ga 0.357 0.445 0.641
Ga 0.044 0.862 0.847
Ga 0.968 0.507 0.771
Ga 0.995 0.351 0.854
Ga 0.383 0.463 0.729
Ga 0.538 0.516 0.144
Ga 0.805 0.310 0.269
Ga 0.818 0.341 0.356
Ga 0.551 0.547 0.230
Ga 0.859 0.946 0.646
Ga 0.361 0.900 0.771
Ga 0.558 0.914 0.854
Ga 0.038 0.016 0.144
Ga 0.306 0.811 0.269
Ga 0.318 0.842 0.356
Ga 0.049 0.046 0.230
W 0.515 0.963 0.002
W 0.100 0.671 0.578
W 0.259 0.685 0.923
W 0.017 0.965 0.000
W 0.096 0.167 0.573
W 0.757 0.686 0.923
W 0.338 0.893 0.499
W 0.279 0.744 0.081
W 0.078 0.616 0.424
W 0.838 0.892 0.497
W 0.278 0.241 0.075
W 0.577 0.614 0.418
W 0.020 0.468 0.002
W 0.599 0.172 0.578
W 0.753 0.193 0.928
W 0.516 0.466 0.000
W 0.601 0.672 0.573
W 0.257 0.186 0.923
W 0.838 0.393 0.499
W 0.779 0.243 0.081
W 0.578 0.116 0.424
W 0.338 0.392 0.497
W 0.778 0.741 0.075
W 0.077 0.114 0.418
Lu has 14 to 16 neighbours at 2.77–3.99 Å (uncounted ones from 3.32); Ga has 6 to 12 neighbours at 2.47–3.35 Å (uncounted ones from 2.66); W has 10 to 14 neighbours at 2.56–3.27 Å (uncounted ones from 2.95).
Volume 17.32 Å³/atom. Energy +35.0 meV/atom.

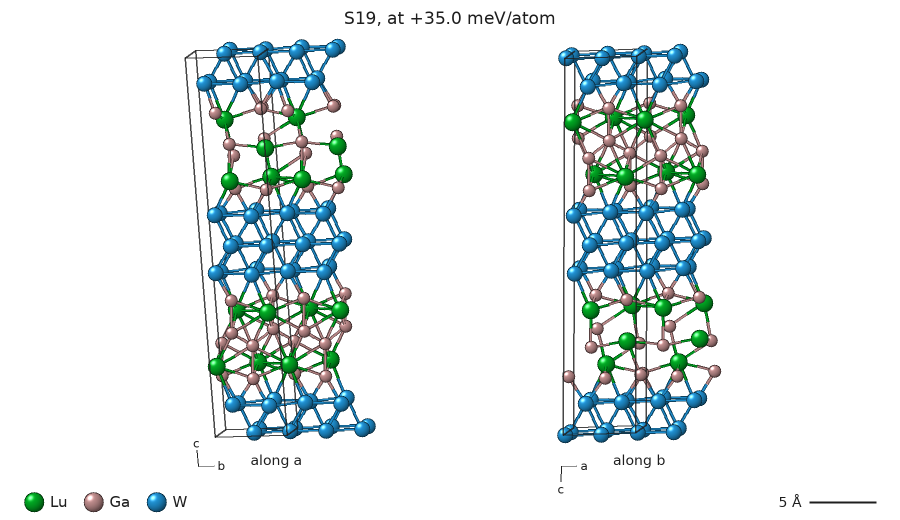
S19, at +35.0 meV/atom, seen along a (left) and along b (right), with its conventional cell outlined.

S20, with 48 atoms in the cell that was calculated:
Cm; a 8.875, b 6.487, c 29.271, α 90.0, β 97.8, γ 90.0
Lu 2a 0.566 0.000 0.676
Lu 4b 0.837 0.750 0.179
Lu 4b 0.150 0.750 0.321
Lu 2a 0.051 0.000 0.664
Lu 2a 0.433 0.000 0.826
Lu 2a 0.073 0.000 0.772
Ga 4b 0.293 0.754 0.639
Ga 2a 0.428 0.500 0.855
Ga 2a 0.711 0.000 0.778
Ga 4b 0.188 0.758 0.857
Ga 4b 0.329 0.787 0.727
Ga 2a 0.072 0.000 0.145
Ga 2a 0.377 0.500 0.269
Ga 2a 0.416 0.500 0.355
Ga 2a 0.110 0.000 0.230
Ga 2a 0.072 0.500 0.145
Ga 2a 0.877 0.500 0.269
Ga 2a 0.916 0.500 0.355
Ga 2a 0.110 0.500 0.230
W 4b 0.759 0.750 0.004
W 4b 0.014 0.747 0.575
W 2a 0.723 0.000 0.928
W 2a 0.507 0.500 0.003
W 2a 0.262 0.500 0.570
W 4b 0.473 0.754 0.926
W 2a 0.479 0.000 0.497
W 2a 0.294 0.500 0.083
W 4b 0.946 0.750 0.423
W 4b 0.228 0.750 0.495
W 4b 0.041 0.750 0.077
W 2a 0.193 0.000 0.417
W 2a 0.227 0.000 0.930
W 2a 0.009 0.500 0.003
W 2a 0.261 0.000 0.570
W 2a 0.479 0.500 0.497
W 2a 0.794 0.500 0.083
W 2a 0.193 0.500 0.417
Lu has 9 to 14 neighbours at 2.83–3.88 Å (uncounted ones from 3.20); Ga has 7 to 10 neighbours at 2.48–3.46 Å (uncounted ones from 2.71); W has 10 to 14 neighbours at 2.56–3.48 Å (uncounted ones from 2.89).
Volume 17.39 Å³/atom. Energy +35.1 meV/atom.

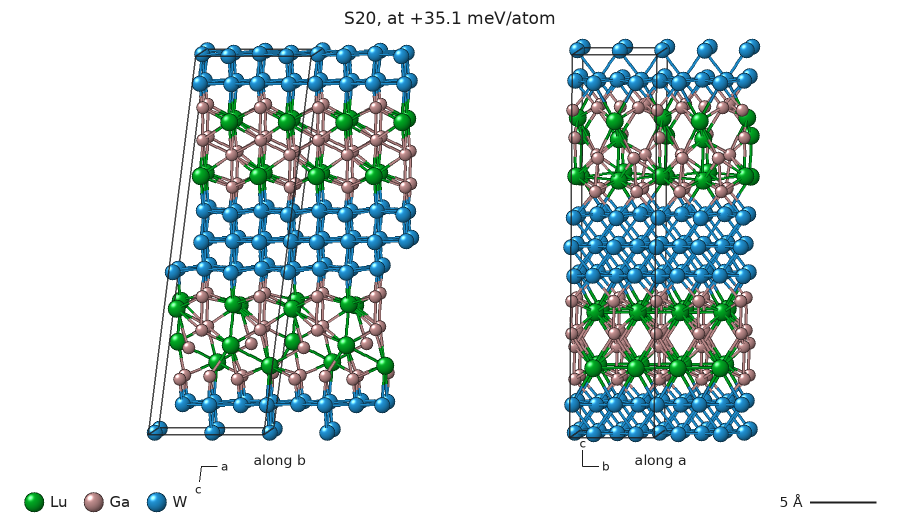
S20, at +35.1 meV/atom, seen along b (left) and along a (right), with its conventional cell outlined.

S21, with 48 atoms in the cell that was calculated:
P1; a 5.502, b 10.711, c 14.584, α 84.5, β 85.6, γ 78.1
Lu 0.943 0.042 0.954
Lu 0.832 0.019 0.169
Lu 0.576 0.777 0.145
Lu 0.987 0.702 0.859
Lu 0.332 0.521 0.147
Lu 0.730 0.434 0.860
Lu 0.064 0.275 0.147
Lu 0.428 0.186 0.847
Ga 0.323 0.016 0.218
Ga 0.748 0.953 0.789
Ga 0.380 0.068 0.047
Ga 0.246 0.945 0.796
Ga 0.076 0.760 0.216
Ga 0.526 0.892 0.945
Ga 0.504 0.692 0.789
Ga 0.067 0.782 0.043
Ga 0.815 0.517 0.215
Ga 0.230 0.413 0.964
Ga 0.231 0.451 0.788
Ga 0.464 0.655 0.965
Ga 0.555 0.269 0.214
Ga 0.622 0.266 0.035
Ga 0.946 0.202 0.788
Ga 0.856 0.546 0.041
W 0.774 0.983 0.498
W 0.924 0.128 0.343
W 0.125 0.838 0.655
W 0.273 0.982 0.501
W 0.172 0.874 0.353
W 0.871 0.092 0.644
W 0.524 0.733 0.500
W 0.673 0.874 0.344
W 0.876 0.589 0.661
W 0.023 0.731 0.502
W 0.921 0.624 0.354
W 0.629 0.842 0.650
W 0.272 0.483 0.500
W 0.424 0.626 0.342
W 0.619 0.340 0.659
W 0.772 0.483 0.503
W 0.669 0.376 0.352
W 0.377 0.591 0.650
W 0.021 0.235 0.498
W 0.171 0.377 0.341
W 0.373 0.092 0.652
W 0.521 0.235 0.501
W 0.422 0.126 0.354
W 0.121 0.340 0.651
Lu has 10 to 17 neighbours at 2.79–3.98 Å (uncounted ones from 3.20); Ga has 7 to 10 neighbours at 2.48–3.49 Å (uncounted ones from 2.73); W has 10 to 14 neighbours at 2.55–3.45 Å (uncounted ones from 2.88).
Volume 17.41 Å³/atom. Energy +38.3 meV/atom.

S22, with 48 atoms in the cell that was calculated:
Pm; a 13.067, b 4.435, c 14.551, α 90.0, β 97.9, γ 90.0
Lu 1a 0.438 0.000 0.493
Lu 1b 0.132 0.500 0.647
Lu 1a 0.124 0.000 0.345
Lu 1b 0.381 0.500 0.651
Lu 1a 0.861 0.000 0.342
Lu 1b 0.632 0.500 0.647
Lu 1a 0.604 0.000 0.331
Lu 1b 0.884 0.500 0.639
Ga 1b 0.234 0.500 0.281
Ga 1b 0.276 0.500 0.459
Ga 1a 0.266 0.000 0.710
Ga 1a 0.019 0.000 0.531
Ga 1a 0.224 0.000 0.539
Ga 1b 0.470 0.500 0.282
Ga 1a 0.014 0.000 0.707
Ga 1b 0.553 0.500 0.453
Ga 1b 0.726 0.500 0.276
Ga 1b 0.767 0.500 0.451
Ga 1a 0.768 0.000 0.704
Ga 1a 0.515 0.000 0.700
Ga 1a 0.713 0.000 0.525
Ga 1b 0.980 0.500 0.280
Ga 1a 0.355 0.000 0.294
Ga 1b 0.977 0.500 0.455
W 1a 0.309 0.000 0.992
W 1a 0.208 0.000 0.147
W 1b 0.285 0.500 0.834
W 1b 0.183 0.500 0.990
W 1b 0.331 0.500 0.137
W 1a 0.160 0.000 0.845
W 1a 0.058 0.000 0.994
W 1a 0.457 0.000 0.144
W 1b 0.034 0.500 0.833
W 1b 0.434 0.500 0.989
W 1b 0.085 0.500 0.143
W 1a 0.414 0.000 0.844
W 1a 0.810 0.000 0.994
W 1a 0.708 0.000 0.151
W 1b 0.785 0.500 0.832
W 1b 0.685 0.500 0.991
W 1b 0.833 0.500 0.141
W 1a 0.662 0.000 0.843
W 1a 0.561 0.000 0.993
W 1a 0.960 0.000 0.153
W 1b 0.536 0.500 0.834
W 1b 0.934 0.500 0.992
W 1b 0.579 0.500 0.141
W 1a 0.911 0.000 0.845
Lu has 10 to 15 neighbours at 2.79–3.84 Å (uncounted ones from 3.23); Ga has 6 to 11 neighbours at 2.48–3.56 Å (uncounted ones from 2.70); W has 10 to 14 neighbours at 2.55–3.29 Å (uncounted ones from 2.94).
Volume 17.40 Å³/atom. Energy +40.3 meV/atom.

S23, with 48 atoms in the cell that was calculated:
Amm2; a 4.416, b 6.479, c 58.524, α 90.0, β 90.0, γ 90.0
Lu 2a 0.000 0.500 0.498
Lu 2a 0.000 0.000 0.440
Lu 2a 0.000 0.000 0.497
Lu 2a 0.000 0.500 0.440
Lu 2b 0.500 0.000 0.238
Lu 2a 0.000 0.000 0.175
Lu 2a 0.000 0.500 0.268
Lu 2a 0.000 0.500 0.169
Ga 4e 0.500 0.252 0.013
Ga 4e 0.500 0.268 0.469
Ga 4e 0.500 0.249 0.425
Ga 4d 0.000 0.265 0.220
Ga 2b 0.500 0.500 0.236
Ga 4e 0.500 0.240 0.282
Ga 4e 0.500 0.277 0.196
Ga 4e 0.500 0.239 0.154
Ga 2a 0.000 0.000 0.278
W 2a 0.000 0.000 0.083
W 4d 0.000 0.250 0.044
W 2b 0.500 0.000 0.391
W 4e 0.500 0.251 0.083
W 2b 0.500 0.000 0.047
W 4d 0.000 0.250 0.393
W 2a 0.000 0.500 0.354
W 2b 0.500 0.500 0.391
W 2b 0.500 0.500 0.047
W 2a 0.000 0.000 0.355
W 4d 0.000 0.250 0.316
W 2b 0.500 0.000 0.119
W 4e 0.500 0.251 0.354
W 2b 0.500 0.000 0.318
W 4d 0.000 0.248 0.123
W 2a 0.000 0.500 0.083
W 2b 0.500 0.500 0.121
W 2b 0.500 0.500 0.316
Lu has 9 to 18 neighbours at 2.87–4.33 Å (uncounted ones from 3.27); Ga has 6 to 12 neighbours at 2.48–3.37 Å (uncounted ones from 2.71); W has 10 to 14 neighbours at 2.54–3.46 Å (uncounted ones from 2.97).
Volume 17.44 Å³/atom. Energy +40.7 meV/atom.

S24, with 48 atoms in the cell that was calculated:
P1; a 5.520, b 10.741, c 14.480, α 82.9, β 86.1, γ 78.1
Lu 0.928 0.595 0.997
Lu 0.928 0.001 0.153
Lu 0.670 0.756 0.164
Lu 0.869 0.396 0.848
Lu 0.437 0.501 0.150
Lu 0.595 0.144 0.859
Lu 0.177 0.253 0.148
Lu 0.326 0.887 0.854
Ga 0.417 0.998 0.218
Ga 0.648 0.657 0.795
Ga 0.238 0.777 0.048
Ga 0.140 0.646 0.804
Ga 0.170 0.739 0.219
Ga 0.439 0.597 0.951
Ga 0.380 0.399 0.789
Ga 0.307 0.372 0.966
Ga 0.927 0.497 0.207
Ga 0.062 0.128 0.963
Ga 0.107 0.152 0.789
Ga 0.834 0.894 0.970
Ga 0.671 0.242 0.214
Ga 0.434 0.000 0.043
Ga 0.836 0.900 0.792
Ga 0.715 0.282 0.038
W 0.886 0.951 0.500
W 0.031 0.101 0.342
W 0.998 0.550 0.658
W 0.386 0.952 0.503
W 0.280 0.848 0.355
W 0.738 0.804 0.648
W 0.637 0.700 0.500
W 0.782 0.850 0.344
W 0.748 0.299 0.662
W 0.137 0.699 0.504
W 0.028 0.595 0.355
W 0.502 0.554 0.653
W 0.390 0.450 0.501
W 0.530 0.598 0.344
W 0.490 0.050 0.662
W 0.888 0.448 0.504
W 0.782 0.349 0.352
W 0.248 0.302 0.652
W 0.138 0.200 0.501
W 0.282 0.350 0.342
W 0.240 0.803 0.657
W 0.638 0.200 0.504
W 0.531 0.099 0.355
W 0.989 0.049 0.652
Lu has 10 to 15 neighbours at 2.82–3.71 Å (uncounted ones from 3.26); Ga has 7 to 10 neighbours at 2.47–3.48 Å (uncounted ones from 2.71); W has 10 to 14 neighbours at 2.54–3.29 Å (uncounted ones from 2.88).
Volume 17.36 Å³/atom. Energy +40.9 meV/atom.

S25, with 48 atoms in the cell that was calculated:
P1; a 4.419, b 6.547, c 29.042, α 93.2, β 94.3, γ 90.0
Lu 0.996 0.239 0.929
Lu 0.783 0.132 0.500
Lu 0.324 0.404 0.584
Lu 0.996 0.739 0.928
Lu 0.324 0.903 0.584
Lu 0.238 0.110 0.411
Lu 0.569 0.276 0.075
Lu 0.569 0.776 0.074
Ga 0.480 0.478 0.896
Ga 0.838 0.661 0.612
Ga 0.523 0.543 0.983
Ga 0.480 0.984 0.896
Ga 0.794 0.638 0.523
Ga 0.837 0.160 0.609
Ga 0.523 0.963 0.983
Ga 0.731 0.366 0.398
Ga 0.042 0.472 0.020
Ga 0.085 0.537 0.107
Ga 0.274 0.824 0.483
Ga 0.731 0.848 0.398
Ga 0.232 0.607 0.399
Ga 0.042 0.052 0.020
Ga 0.085 0.031 0.107
Ga 0.274 0.432 0.483
W 0.409 0.446 0.754
W 0.446 0.714 0.828
W 0.873 0.425 0.681
W 0.910 0.696 0.755
W 0.949 0.466 0.834
W 0.370 0.676 0.676
W 0.409 0.945 0.754
W 0.446 0.214 0.828
W 0.873 0.930 0.681
W 0.910 0.196 0.756
W 0.949 0.966 0.834
W 0.370 0.176 0.676
W 0.655 0.319 0.248
W 0.693 0.588 0.324
W 0.119 0.301 0.175
W 0.156 0.569 0.249
W 0.194 0.339 0.325
W 0.616 0.550 0.169
W 0.655 0.819 0.248
W 0.693 0.088 0.324
W 0.119 0.801 0.175
W 0.156 0.070 0.249
W 0.194 0.838 0.325
W 0.616 0.050 0.169
Lu has 12 to 14 neighbours at 2.81–3.66 Å (uncounted ones from 3.25); Ga has 5 to 12 neighbours at 2.51–3.34 Å (uncounted ones from 2.72); W has 10 to 14 neighbours at 2.55–3.35 Å (uncounted ones from 2.94).
Volume 17.43 Å³/atom. Energy +41.4 meV/atom.

S26, with 48 atoms in the cell that was calculated:
Pmm2; a 4.404, b 29.191, c 6.546, α 90.0, β 90.0, γ 90.0
Lu 2h 0.500 0.558 0.048
Lu 2h 0.500 0.443 0.548
Lu 2g 0.000 0.098 0.798
Lu 2g 0.000 0.905 0.298
Ga 2g 0.000 0.588 0.299
Ga 1b 0.000 0.500 0.816
Ga 2g 0.000 0.412 0.797
Ga 1a 0.000 0.000 0.492
Ga 1b 0.000 0.500 0.279
Ga 2h 0.500 0.045 0.594
Ga 2h 0.500 0.130 0.055
Ga 2h 0.500 0.870 0.540
Ga 2h 0.500 0.045 0.001
Ga 1a 0.000 0.000 0.103
W 2h 0.500 0.728 0.047
W 2h 0.500 0.650 0.298
W 2g 0.000 0.344 0.548
W 2g 0.000 0.730 0.298
W 2g 0.000 0.656 0.048
W 2h 0.500 0.350 0.798
W 2g 0.000 0.730 0.798
W 2g 0.000 0.192 0.048
W 2h 0.500 0.198 0.798
W 2h 0.500 0.801 0.298
W 2h 0.500 0.728 0.548
W 2g 0.000 0.192 0.548
Lu has 10 to 15 neighbours at 2.88–3.64 Å (uncounted ones from 3.28); Ga has 9 or 10 neighbours at 2.51–3.50 Å (uncounted ones from 3.03); W has 10 to 14 neighbours at 2.55–3.28 Å (uncounted ones from 3.27).
Volume 17.53 Å³/atom. Energy +42.7 meV/atom.

The lowest state's formation energy from the elements is -0.214 eV per atom. It lies at +97.3 meV/atom against the lowest mixture of the competing phases that were tried. At 0 K in this potential, LuGa2W3 is unstable against decomposition into LuGa2 and W. In this potential, at 100, 200, 300, 450, 600, 750 and 900 K LuGa2W3 is unstable, and would split into LuGa2 and W.
